# Thermoelectric transport: KRb3Ca6Au2F18, polymorph S23

The bands are VASP's, in r²SCAN, with a Hubbard U where the polymorph has one.

The nominal charges in KRb3Ca6Au2F18 are K +1, Rb +1, Ca +2, Au +1 and F -1.

## Thermoelectric transport in KRb3Ca6Au2F18 (S23)

The values are those of state S23, which stands for the polymorph. The bands, and any rates of scattering, are those of the calculation of the carriers.

### From the bands alone

The Seebeck coefficient S is the mean entropy that a carrier takes with it, over its charge. It depends on how the time between collisions changes with energy, and not on its size, so with few carriers, all of one kind, the bands nearly settle it. Rigid bands are filled to each doping. Two simple models show how much it hangs on the scattering: one time for all carriers, and a rate in proportion to the density of states, as sound waves give. σ/τ is the conductivity for each second of that one time. A mean S is tr(σS)/tr σ, in which each direction counts by its conductivity, so off-diagonal terms can put it outside the three entries shown. The second model's rate can turn the sign of S, which is that model's doing and no prediction. Where heat excites about as many carriers as the doping gives, electrons and holes cancel in S, which then hangs on the gap and on the ratio of their times.

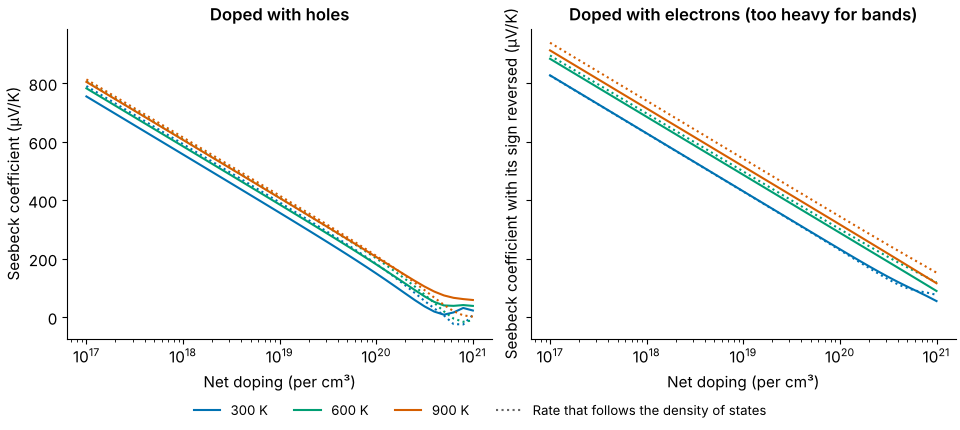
The Seebeck coefficient of KRb3Ca6Au2F18 (S23) from its bands alone, for grains side by side. Solid lines give every carrier the same time between collisions, and dotted ones a rate of scattering in proportion to the density of states. Where the carriers are too heavy for bands, the values are only formal.

With holes, BoltzTraP2's sums give the following, with S in μV/K:

| T (K) | Net doping per cm³ | Fermi level into the band (eV) | S xx | S yy | S zz | Mean S | Mean S in the second model | σ/τ (S/(m s)) |
| --- | --- | --- | --- | --- | --- | --- | --- | --- |
| 300 | 10¹⁷ | −0.188 | +677 | +755 | +671 | +755 | +791 | 1.13×10¹⁵ |
| 300 | 3×10¹⁷ | −0.160 | +582 | +661 | +576 | +661 | +696 | 3.39×10¹⁵ |
| 300 | 10¹⁸ | −0.128 | +478 | +557 | +473 | +557 | +592 | 1.13×10¹⁶ |
| 300 | 3×10¹⁸ | −0.100 | +383 | +462 | +378 | +462 | +497 | 3.39×10¹⁶ |
| 300 | 10¹⁹ | −0.068 | +278 | +357 | +272 | +357 | +393 | 1.13×10¹⁷ |
| 300 | 3×10¹⁹ | −0.037 | +180 | +261 | +174 | +261 | +295 | 3.37×10¹⁷ |
| 300 | 10²⁰ | +0.005 | +66 | +150 | +57 | +150 | +182 | 1.10×10¹⁸ |
| 300 | 3×10²⁰ | +0.084 | −22 | +42 | −51 | +42 | +62 | 2.98×10¹⁸ |
| 300 | 10²¹ | +0.355 | −3 | +23 | −52 | +23 | +8 | 6.25×10¹⁸ |
| 600 | 10¹⁷ | −0.397 | +712 | +783 | +702 | +783 | +807 | 1.04×10¹⁵ |
| 600 | 3×10¹⁷ | −0.340 | +618 | +688 | +608 | +688 | +712 | 3.12×10¹⁵ |
| 600 | 10¹⁸ | −0.277 | +514 | +585 | +504 | +585 | +608 | 1.04×10¹⁶ |
| 600 | 3×10¹⁸ | −0.220 | +419 | +490 | +409 | +490 | +513 | 3.11×10¹⁶ |
| 600 | 10¹⁹ | −0.157 | +314 | +385 | +304 | +385 | +409 | 1.04×10¹⁷ |
| 600 | 3×10¹⁹ | −0.097 | +218 | +289 | +207 | +289 | +312 | 3.09×10¹⁷ |
| 600 | 10²⁰ | −0.021 | +108 | +181 | +93 | +181 | +201 | 1.01×10¹⁸ |
| 600 | 3×10²⁰ | +0.086 | +11 | +76 | −20 | +76 | +84 | 2.71×10¹⁸ |
| 600 | 10²¹ | +0.348 | −3 | +39 | +172 | +39 | −11 | 5.95×10¹⁸ |
| 900 | 10¹⁷ | −0.615 | +738 | +805 | +733 | +805 | +814 | 9.49×10¹⁴ |
| 900 | 3×10¹⁷ | −0.529 | +643 | +710 | +639 | +710 | +719 | 2.85×10¹⁵ |
| 900 | 10¹⁸ | −0.436 | +539 | +607 | +535 | +607 | +615 | 9.49×10¹⁵ |
| 900 | 3×10¹⁸ | −0.350 | +444 | +512 | +440 | +512 | +520 | 2.84×10¹⁶ |
| 900 | 10¹⁹ | −0.256 | +340 | +408 | +336 | +408 | +416 | 9.46×10¹⁶ |
| 900 | 3×10¹⁹ | −0.167 | +244 | +312 | +240 | +312 | +320 | 2.82×10¹⁷ |
| 900 | 10²⁰ | −0.059 | +137 | +206 | +135 | +206 | +210 | 9.14×10¹⁷ |
| 900 | 3×10²⁰ | +0.073 | +42 | +109 | +63 | +109 | +98 | 2.48×10¹⁸ |
| 900 | 10²¹ | +0.333 | −9 | +59 | +290 | +59 | +2 | 5.83×10¹⁸ |

With four different tenths of the k-points left out of the fit, the mean S at 300 K and 10¹⁹ holes per cm³ is +357.3, +357.3, +357.3 and +357.3.

With electrons, which are too heavy for band transport, so that these are formal values, BoltzTraP2's sums give the following, with S in μV/K:

| T (K) | Net doping per cm³ | Fermi level into the band (eV) | S xx | S yy | S zz | Mean S | Mean S in the second model | σ/τ (S/(m s)) |
| --- | --- | --- | --- | --- | --- | --- | --- | --- |
| 300 | 10¹⁷ | −0.200 | −737 | −832 | −731 | −827 | −827 | 3.38×10¹⁴ |
| 300 | 3×10¹⁷ | −0.171 | −642 | −737 | −637 | −733 | −732 | 1.01×10¹⁵ |
| 300 | 10¹⁸ | −0.140 | −539 | −633 | −533 | −629 | −628 | 3.38×10¹⁵ |
| 300 | 3×10¹⁸ | −0.112 | −444 | −539 | −438 | −534 | −534 | 1.01×10¹⁶ |
| 300 | 10¹⁹ | −0.080 | −339 | −435 | −334 | −431 | −430 | 3.37×10¹⁶ |
| 300 | 3×10¹⁹ | −0.051 | −243 | −340 | −239 | −336 | −335 | 1.01×10¹⁷ |
| 300 | 10²⁰ | −0.015 | −136 | −236 | −135 | −233 | −230 | 3.31×10¹⁷ |
| 300 | 3×10²⁰ | +0.026 | −36 | −144 | −49 | −142 | −134 | 9.59×10¹⁷ |
| 300 | 10²¹ | +0.110 | +47 | −56 | +72 | −55 | −77 | 2.93×10¹⁸ |
| 600 | 10¹⁷ | −0.435 | −784 | −886 | −784 | −884 | −895 | 3.10×10¹⁴ |
| 600 | 3×10¹⁷ | −0.378 | −689 | −791 | −689 | −789 | −801 | 9.29×10¹⁴ |
| 600 | 10¹⁸ | −0.316 | −585 | −688 | −586 | −686 | −697 | 3.10×10¹⁵ |
| 600 | 3×10¹⁸ | −0.259 | −491 | −593 | −491 | −591 | −602 | 9.28×10¹⁵ |
| 600 | 10¹⁹ | −0.197 | −387 | −489 | −387 | −487 | −499 | 3.09×10¹⁶ |
| 600 | 3×10¹⁹ | −0.139 | −291 | −394 | −292 | −392 | −404 | 9.26×10¹⁶ |
| 600 | 10²⁰ | −0.072 | −185 | −291 | −186 | −289 | −301 | 3.06×10¹⁷ |
| 600 | 3×10²⁰ | −0.003 | −85 | −195 | −86 | −194 | −210 | 9.02×10¹⁷ |
| 600 | 10²¹ | +0.111 | +32 | −90 | +55 | −90 | −119 | 2.82×10¹⁸ |
| 900 | 10¹⁷ | −0.682 | −812 | −914 | −807 | −913 | −939 | 2.95×10¹⁴ |
| 900 | 3×10¹⁷ | −0.597 | −717 | −819 | −712 | −818 | −844 | 8.86×10¹⁴ |
| 900 | 10¹⁸ | −0.504 | −614 | −716 | −609 | −714 | −741 | 2.95×10¹⁵ |
| 900 | 3×10¹⁸ | −0.418 | −519 | −621 | −514 | −620 | −646 | 8.86×10¹⁵ |
| 900 | 10¹⁹ | −0.324 | −415 | −517 | −410 | −516 | −542 | 2.95×10¹⁶ |
| 900 | 3×10¹⁹ | −0.238 | −320 | −422 | −315 | −421 | −448 | 8.84×10¹⁶ |
| 900 | 10²⁰ | −0.140 | −214 | −318 | −208 | −317 | −345 | 2.93×10¹⁷ |
| 900 | 3×10²⁰ | −0.042 | −115 | −223 | −106 | −222 | −252 | 8.68×10¹⁷ |
| 900 | 10²¹ | +0.105 | −7 | −117 | +35 | −116 | −152 | 2.77×10¹⁸ |

With four different tenths of the k-points left out of the fit, the mean S at 300 K and 10¹⁹ electrons per cm³ is −430.4, −430.5, −431.2 and −430.3.

### Limits

The error bar on a Seebeck coefficient from the bands alone is its largest change when a tenth of the k-points is left out of the fit. That covers the sampling alone, and not the functional or the model. Along [0 −1 0] and [0 0 −1] the holes' mass is over 3, so their motion that way would be by hopping, and band transport's values along it aren't to be believed. Spin–orbit coupling is left out of S23, though heavy elements make up much of a band edge in the run that relaxed the cell, so that side's mass is uncertain. No power factor is given for holes. It would need the static permittivity and the elastic constants of this cell from DFT. No power factor is given for electrons. The electrons' conductivity mass is over 3 electron masses, so they would go only about an atomic spacing between collisions, and band transport doesn't describe them. The electrons are so heavy that they may hop, and the Seebeck coefficient of a band then doesn't apply. The bands are taken as rigid, and as they are at 0 K. Whether the crystal can be doped so far, or survives these temperatures, isn't decided here.
